# Infrared spectrum and reflectivity: HgXe2F6, polymorph S1

The nominal charges in HgXe2F6 are Hg +2, Xe +2 and F -1.

## The lines

A vibration absorbs infrared light if it moves charge. Its dipole p is the sum over the atoms of the Born charge times the mass-weighted eigenvector over the root of the mass. The modes are from r²SCAN+rVV10 and the Born charges from r²SCAN, both in our DFT code. A line's strength, averaged over directions, is 974.88 |p|² in km/mol of cells, with p in e/√amu. For the strongest, at 407 cm⁻¹ (B2), that is 974.88 × 2.05056 = 1999.1 km/mol, or 333.2 for each of the cell's 6 formula units.

| cm⁻¹ | µm | Symmetry | Strength (km/mol per formula unit) | Share of all (%) | Share along x, y, z (%) | Kinetic energy and motion |
| --- | --- | --- | --- | --- | --- | --- |
| 7.8 | 1275.9 | A1 (∥ c) | 0.0005 | 0.0 | 100 0 0 | Xe 44%, Hg 36%, F 20% |
| 8.7 | 1144.8 | B1 (∥ a) | 0.0008 | 0.0 | 0 100 0 | Xe 45%, Hg 35%, F 20% |
| 9.5 | 1047.7 | B2 (∥ b) | 0.0006 | 0.0 | 0 0 100 | Xe 67%, F 22% |
| 16.7 | 597.4 | B2 (∥ b) | 0.0053 | 0.0 | 0 0 100 | Xe 44%, Hg 36%, F 21% |
| 17.3 | 579.3 | B2 (∥ b) | 0.0020 | 0.0 | 0 0 100 | Hg 44%, Xe 36%, F 20% |
| 17.5 | 570.5 | A1 (∥ c) | 0.0001 | 0.0 | 100 0 0 | Xe 65%, F 23% |
| 19.2 | 521.2 | B1 (∥ a) | 0.0069 | 0.0 | 0 100 0 | Xe 60%, F 22%, Hg 17% |
| 20.3 | 493.2 | A1 (∥ c) | 0.0349 | 0.0 | 100 0 0 | Xe 68%, F 22% |
| 25.2 | 396.9 | B2 (∥ b) | 0.0160 | 0.0 | 0 0 100 | Xe 54%, F 24%, Hg 22% |
| 27.5 | 363.3 | A1 (∥ c) | 0.0038 | 0.0 | 100 0 0 | Xe 53%, F 24%, Hg 23% |
| 28.0 | 357.3 | B1 (∥ a) | 0.0105 | 0.0 | 0 100 0 | Hg 41%, Xe 38%, F 21% |
| 34.0 | 294.1 | B2 (∥ b) | 0.0822 | 0.0 | 0 0 100 | Xe 65%, F 25% |
| 34.3 | 291.4 | A1 (∥ c) | 0.0416 | 0.0 | 100 0 0 | Hg 43%, Xe 33%, F 24% |
| 36.3 | 275.4 | B1 (∥ a) | 0.0001 | 0.0 | 0 100 0 | Xe 50%, Hg 25%, F 25% |
| 36.9 | 270.7 | A1 (∥ c) | 0.0012 | 0.0 | 100 0 0 | Hg 44%, Xe 36%, F 20% |
| 37.2 | 268.7 | B2 (∥ b) | 0 | 0.0 | 0 0 100 | Xe 63%, F 27% |
| 42.5 | 235.3 | A1 (∥ c) | 0.0037 | 0.0 | 100 0 0 | Xe 56%, F 26%, Hg 18% |
| 45.0 | 222.4 | B2 (∥ b) | 0 | 0.0 | 0 0 100 | Hg 38%, Xe 36%, F 26% |
| 47.8 | 209.1 | B1 (∥ a) | 0.0192 | 0.0 | 0 100 0 | Xe 58%, F 27%, Hg 15% |
| 48.5 | 206.1 | A1 (∥ c) | 0.261 | 0.0 | 100 0 0 | Xe 53%, F 34% |
| 50.7 | 197.4 | B2 (∥ b) | 0.367 | 0.0 | 0 0 100 | Hg 41%, Xe 36%, F 23% |
| 54.1 | 185.0 | B2 (∥ b) | 0.0422 | 0.0 | 0 0 100 | Xe 61%, F 24%, Hg 16% |
| 55.2 | 181.3 | A1 (∥ c) | 0.0709 | 0.0 | 100 0 0 | Xe 53%, F 27%, Hg 20% |
| 56.0 | 178.6 | B1 (∥ a) | 0.0790 | 0.0 | 0 100 0 | Hg 59%, Xe 24%, F 17% |
| 57.8 | 173.1 | B2 (∥ b) | 0.426 | 0.0 | 0 0 100 | F 37%, Xe 36%, Hg 27% |
| 60.5 | 165.3 | A1 (∥ c) | 0.0064 | 0.0 | 100 0 0 | Hg 54%, F 24%, Xe 22% |
| 63.0 | 158.8 | B1 (∥ a) | 0.0033 | 0.0 | 0 100 0 | Xe 53%, F 27%, Hg 20% |
| 63.4 | 157.8 | A1 (∥ c) | 0.336 | 0.0 | 100 0 0 | Xe 56%, F 29%, Hg 15% |
| 65.9 | 151.6 | B2 (∥ b) | 0.0302 | 0.0 | 0 0 100 | Xe 47%, F 35%, Hg 17% |
| 68.9 | 145.2 | B2 (∥ b) | 5.53 | 0.3 | 0 0 100 | Hg 93% |
| 69.3 | 144.3 | A1 (∥ c) | 1.97 | 0.1 | 100 0 0 | Xe 57%, F 23%, Hg 20% |
| 70.2 | 142.4 | B2 (∥ b) | 0.566 | 0.0 | 0 0 100 | Xe 69%, F 23% |
| 73.3 | 136.4 | B1 (∥ a) | 0.0075 | 0.0 | 0 100 0 | Xe 75%, F 17% |
| 75.0 | 133.3 | B2 (∥ b) | 0.0788 | 0.0 | 0 0 100 | Xe 70%, F 27% |
| 75.5 | 132.5 | A1 (∥ c) | 5.95 | 0.3 | 100 0 0 | F 64%, Hg 23% |
| 79.3 | 126.1 | A1 (∥ c) | 20.1 | 1.0 | 100 0 0 | F 57%, Xe 37% |
| 80.6 | 124.1 | A1 (∥ c) | 9.29 | 0.5 | 100 0 0 | F 42%, Hg 33%, Xe 25% |
| 83.9 | 119.2 | B2 (∥ b) | 1.27 | 0.1 | 0 0 100 | Xe 41%, F 38%, Hg 21% |
| 85.6 | 116.8 | A1 (∥ c) | 0.101 | 0.0 | 100 0 0 | F 79%, Xe 18% |
| 88.6 | 112.8 | B2 (∥ b) | 0.233 | 0.0 | 0 0 100 | Xe 42%, F 29%, Hg 29% |
| 91.2 | 109.7 | B2 (∥ b) | 0.172 | 0.0 | 0 0 100 | F 70%, Xe 21% |
| 91.3 | 109.5 | A1 (∥ c) | 1.09 | 0.1 | 100 0 0 | Xe 65%, F 27% |
| 92.8 | 107.8 | B1 (∥ a) | 0.0165 | 0.0 | 0 100 0 | F 92% |
| 95.9 | 104.3 | B2 (∥ b) | 0.121 | 0.0 | 0 0 100 | Xe 68%, F 25% |
| 95.9 | 104.3 | A1 (∥ c) | 0.0074 | 0.0 | 100 0 0 | F 66%, Xe 29% |
| 98.3 | 101.7 | A1 (∥ c) | 0.394 | 0.0 | 100 0 0 | Xe 70%, F 28% |
| 101.1 | 98.9 | B2 (∥ b) | 0.479 | 0.0 | 0 0 100 | F 58%, Xe 26%, Hg 16% |
| 101.2 | 98.8 | A1 (∥ c) | 1.09 | 0.1 | 100 0 0 | F 38%, Hg 36%, Xe 26% |
| 102.4 | 97.6 | B1 (∥ a) | 0.176 | 0.0 | 0 100 0 | F 80%, Xe 18% |
| 104.4 | 95.8 | B2 (∥ b) | 3.17 | 0.2 | 0 0 100 | F 51%, Hg 25%, Xe 23% |
| 105.8 | 94.5 | A1 (∥ c) | 7.45 | 0.4 | 100 0 0 | Hg 64%, F 26% |
| 108.2 | 92.4 | B2 (∥ b) | 0.0134 | 0.0 | 0 0 100 | F 86% |
| 108.5 | 92.1 | A1 (∥ c) | 5.38 | 0.3 | 100 0 0 | F 74%, Xe 18% |
| 112.7 | 88.7 | B1 (∥ a) | 1.67 | 0.1 | 0 100 0 | F 83% |
| 113.8 | 87.9 | B2 (∥ b) | 0.431 | 0.0 | 0 0 100 | F 83%, Xe 16% |
| 119.2 | 83.9 | B1 (∥ a) | 4.03 | 0.2 | 0 100 0 | F 87% |
| 119.6 | 83.6 | A1 (∥ c) | 1.46 | 0.1 | 100 0 0 | F 87% |
| 125.3 | 79.8 | B2 (∥ b) | 0.232 | 0.0 | 0 0 100 | F 91% |
| 127.2 | 78.6 | B1 (∥ a) | 2.84 | 0.1 | 0 100 0 | F 93% |
| 128.0 | 78.1 | A1 (∥ c) | 2.13 | 0.1 | 100 0 0 | F 96% |
| 128.8 | 77.6 | B1 (∥ a) | 2.31 | 0.1 | 0 100 0 | F 87% |
| 130.8 | 76.4 | A1 (∥ c) | 0.335 | 0.0 | 100 0 0 | F 95% |
| 134.7 | 74.3 | B2 (∥ b) | 0.104 | 0.0 | 0 0 100 | F 98% |
| 135.8 | 73.6 | A1 (∥ c) | 3.04 | 0.2 | 100 0 0 | F 92% |
| 140.1 | 71.4 | B2 (∥ b) | 0.603 | 0.0 | 0 0 100 | F 95% |
| 140.7 | 71.1 | B1 (∥ a) | 0.431 | 0.0 | 0 100 0 | F 94% |
| 145.2 | 68.8 | A1 (∥ c) | 6.03 | 0.3 | 100 0 0 | F 95% |
| 146.9 | 68.1 | B2 (∥ b) | 0.941 | 0.0 | 0 0 100 | F 93% |
| 148.6 | 67.3 | B1 (∥ a) | 0.0005 | 0.0 | 0 100 0 | F 88% |
| 159.4 | 62.8 | B1 (∥ a) | 152 | 7.8 | 0 100 0 | F 85% |
| 166.4 | 60.1 | B1 (∥ a) | 18.3 | 0.9 | 0 100 0 | F 90% |
| 197.5 | 50.6 | B2 (∥ b) | 62.1 | 3.2 | 0 0 100 | F 91% |
| 200.0 | 50.0 | A1 (∥ c) | 67.1 | 3.4 | 100 0 0 | F 78%, Xe 22% |
| 201.2 | 49.7 | B2 (∥ b) | 78.1 | 4.0 | 0 0 100 | F 92% |
| 202.2 | 49.5 | B1 (∥ a) | 60.2 | 3.1 | 0 100 0 | F 79%, Xe 21% |
| 203.0 | 49.3 | B2 (∥ b) | 3.88 | 0.2 | 0 0 100 | F 81%, Xe 19% |
| 205.5 | 48.7 | A1 (∥ c) | 0.980 | 0.1 | 100 0 0 | F 90% |
| 206.4 | 48.4 | A1 (∥ c) | 1.15 | 0.1 | 100 0 0 | F 89% |
| 208.8 | 47.9 | A1 (∥ c) | 3.76 | 0.2 | 100 0 0 | F 91% |
| 211.4 | 47.3 | B2 (∥ b) | 0.515 | 0.0 | 0 0 100 | F 93% |
| 211.7 | 47.2 | B2 (∥ b) | 3.82 | 0.2 | 0 0 100 | F 90% |
| 212.7 | 47.0 | B1 (∥ a) | 5.66 | 0.3 | 0 100 0 | F 84%, Xe 16% |
| 216.5 | 46.2 | A1 (∥ c) | 1.60 | 0.1 | 100 0 0 | F 86% |
| 220.9 | 45.3 | B2 (∥ b) | 0.483 | 0.0 | 0 0 100 | F 88% |
| 225.4 | 44.4 | A1 (∥ c) | 0.314 | 0.0 | 100 0 0 | F 89% |
| 225.5 | 44.3 | B1 (∥ a) | 1.92 | 0.1 | 0 100 0 | F 88% |
| 229.4 | 43.6 | B2 (∥ b) | 0.172 | 0.0 | 0 0 100 | F 89% |
| 232.9 | 42.9 | A1 (∥ c) | 0.0467 | 0.0 | 100 0 0 | F 90% |
| 235.8 | 42.4 | B2 (∥ b) | 0.0469 | 0.0 | 0 0 100 | F 90% |
| 236.6 | 42.3 | B1 (∥ a) | 1.15 | 0.1 | 0 100 0 | F 91% |
| 238.0 | 42.0 | A1 (∥ c) | 0.0047 | 0.0 | 100 0 0 | F 91% |
| 239.3 | 41.8 | B2 (∥ b) | 0.0046 | 0.0 | 0 0 100 | F 91% |
| 239.7 | 41.7 | B1 (∥ a) | 0.326 | 0.0 | 0 100 0 | F 98% |
| 244.5 | 40.9 | B1 (∥ a) | 0.155 | 0.0 | 0 100 0 | F 91% |
| 254.6 | 39.3 | A1 (∥ c) | 0.0002 | 0.0 | 100 0 0 | F 99% |
| 260.8 | 38.3 | B1 (∥ a) | 5.12 | 0.3 | 0 100 0 | F 96% |
| 266.7 | 37.5 | B2 (∥ b) | 1.64 | 0.1 | 0 0 100 | F 98% |
| 267.9 | 37.3 | B1 (∥ a) | 1.42 | 0.1 | 0 100 0 | F 98% |
| 289.5 | 34.5 | A1 (∥ c) | 0.0210 | 0.0 | 100 0 0 | F 96%; stretches Hg–F |
| 320.0 | 31.3 | B2 (∥ b) | 1.72 | 0.1 | 0 0 100 | F 92%; stretches Hg–F |
| 338.9 | 29.5 | A1 (∥ c) | 127 | 6.5 | 100 0 0 | F 86%; stretches Hg–F |
| 406.9 | 24.6 | B2 (∥ b) | 333 | 17.1 | 0 0 100 | F 92%; stretches Hg–F |
| 417.0 | 24.0 | B2 (∥ b) | 162 | 8.3 | 0 0 100 | F 94%; stretches Hg–F |
| 421.1 | 23.7 | A1 (∥ c) | 14.5 | 0.7 | 100 0 0 | F 97%; stretches Hg–F |
| 430.3 | 23.2 | B2 (∥ b) | 0.706 | 0.0 | 0 0 100 | F 92%; stretches Hg–F |
| 439.0 | 22.8 | A1 (∥ c) | 4.72 | 0.2 | 100 0 0 | F 90%; stretches Hg–F |
| 478.9 | 20.9 | B2 (∥ b) | 14.4 | 0.7 | 0 0 100 | F 94%; stretches Xe–F and Hg–F |
| 479.4 | 20.9 | A1 (∥ c) | 7.38 | 0.4 | 100 0 0 | F 94%; stretches Xe–F and Hg–F |
| 488.4 | 20.5 | A1 (∥ c) | 0.0154 | 0.0 | 100 0 0 | F 100%; stretches Xe–F |
| 488.7 | 20.5 | B2 (∥ b) | 0.103 | 0.0 | 0 0 100 | F 100%; stretches Xe–F |
| 489.2 | 20.4 | A1 (∥ c) | 0.101 | 0.0 | 100 0 0 | F 100%; stretches Xe–F |
| 490.1 | 20.4 | B2 (∥ b) | 0.446 | 0.0 | 0 0 100 | F 99%; stretches Xe–F |
| 491.4 | 20.4 | A1 (∥ c) | 0.264 | 0.0 | 100 0 0 | F 99%; stretches Xe–F |
| 493.1 | 20.3 | B2 (∥ b) | 3.19 | 0.2 | 0 0 100 | F 98%; stretches Xe–F |
| 495.5 | 20.2 | A1 (∥ c) | 0.865 | 0.0 | 100 0 0 | F 97%; stretches Xe–F |
| 497.8 | 20.1 | B2 (∥ b) | 62.2 | 3.2 | 0 0 100 | F 95%; stretches Xe–F |
| 501.4 | 19.9 | B2 (∥ b) | 275 | 14.1 | 0 0 100 | F 90%; stretches Xe–F |
| 501.7 | 19.9 | A1 (∥ c) | 2.43 | 0.1 | 100 0 0 | F 95%; stretches Xe–F |
| 506.8 | 19.7 | B2 (∥ b) | 67.1 | 3.4 | 0 0 100 | F 97%; stretches Xe–F |
| 510.5 | 19.6 | A1 (∥ c) | 10.0 | 0.5 | 100 0 0 | F 91%; stretches Xe–F and Hg–F |
| 517.4 | 19.3 | B2 (∥ b) | 248 | 12.7 | 0 0 100 | F 84%; stretches Xe–F |
| 527.7 | 19.0 | A1 (∥ c) | 0.700 | 0.0 | 100 0 0 | F 77%, Xe 22%; stretches Xe–F |
| 535.3 | 18.7 | B2 (∥ b) | 23.2 | 1.2 | 0 0 100 | F 79%, Xe 20%; stretches Xe–F |
| 541.6 | 18.5 | A1 (∥ c) | 0.933 | 0.0 | 100 0 0 | F 79%, Xe 20%; stretches Xe–F |
| 550.7 | 18.2 | B2 (∥ b) | 14.9 | 0.8 | 0 0 100 | F 79%, Xe 20%; stretches Xe–F |
| 556.9 | 18.0 | A1 (∥ c) | 0.396 | 0.0 | 100 0 0 | F 79%, Xe 20%; stretches Xe–F |
| 565.5 | 17.7 | B2 (∥ b) | 6.77 | 0.3 | 0 0 100 | F 79%, Xe 21%; stretches Xe–F |
| 571.4 | 17.5 | A1 (∥ c) | 0.0806 | 0.0 | 100 0 0 | F 79%, Xe 21%; stretches Xe–F |
| 578.7 | 17.3 | B2 (∥ b) | 2.10 | 0.1 | 0 0 100 | F 78%, Xe 22%; stretches Xe–F |
| 583.5 | 17.1 | A1 (∥ c) | 0.0103 | 0.0 | 100 0 0 | F 78%, Xe 22%; stretches Xe–F |
| 588.5 | 17.0 | B2 (∥ b) | 0.509 | 0.0 | 0 0 100 | F 78%, Xe 22%; stretches Xe–F |
| 591.1 | 16.9 | A1 (∥ c) | 0.0008 | 0.0 | 100 0 0 | F 78%, Xe 22%; stretches Xe–F |

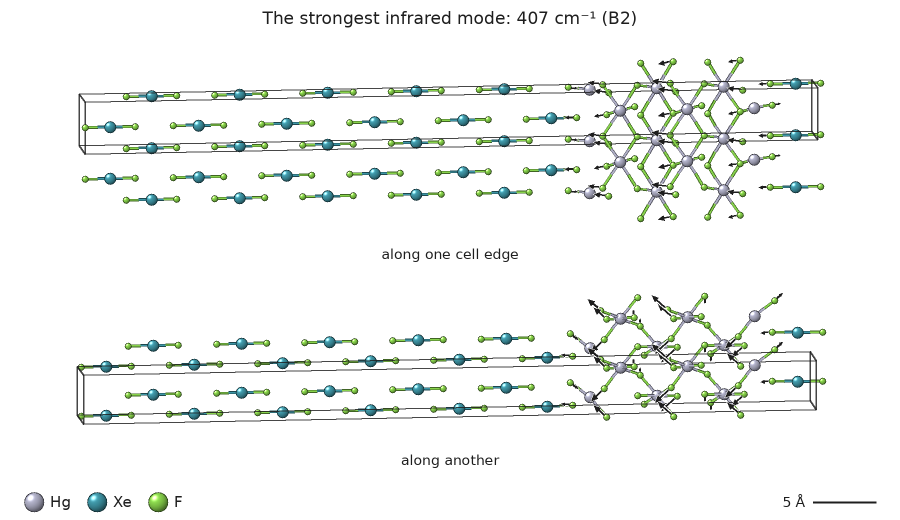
The strongest infrared mode of polymorph S1 of HgXe2F6, at 407 cm⁻¹ (B2). Its kinetic energy and motion: F 92%; stretches Hg–F. The arrows give the atoms' displacements, much enlarged and seen along two edges of the cell. Those under 15% of the largest are left out.

## The spectrum

A line's oscillator tensor is S(αβ) = 4π(e²/4πε₀) p(α) p(β)/V, with e²/4πε₀ = 14.400 eV Å and V = 973.85 Å³, times 521.47² to put it in cm⁻². With ε∞, from the permittivity's run, in the last row:

| cm⁻¹ | S xx | yy | zz | yz | xz | xy |
| --- | --- | --- | --- | --- | --- | --- |
| 7.8 | 0 | 0 | 0 | 0 | 0 | 0 |
| 8.7 | 0 | 0 | 0 | 0 | 0 | 0 |
| 9.5 | 0 | 0 | 0 | 0 | 0 | 0 |
| 16.7 | 0 | 0 | 2 | 0 | 0 | 0 |
| 17.3 | 0 | 0 | 1 | 0 | 0 | 0 |
| 17.5 | 0 | 0 | 0 | 0 | 0 | 0 |
| 19.2 | 0 | 2 | 0 | 0 | 0 | 0 |
| 20.3 | 11 | 0 | 0 | 0 | 0 | 0 |
| 25.2 | 0 | 0 | 5 | 0 | 0 | 0 |
| 27.5 | 1 | 0 | 0 | 0 | 0 | 0 |
| 28.0 | 0 | 3 | 0 | 0 | 0 | 0 |
| 34.0 | 0 | 0 | 26 | 0 | 0 | 0 |
| 34.3 | 13 | 0 | 0 | 0 | 0 | 0 |
| 36.3 | 0 | 0 | 0 | 0 | 0 | 0 |
| 36.9 | 0 | 0 | 0 | 0 | 0 | 0 |
| 37.2 | 0 | 0 | 0 | 0 | 0 | 0 |
| 42.5 | 1 | 0 | 0 | 0 | 0 | 0 |
| 45.0 | 0 | 0 | 0 | 0 | 0 | 0 |
| 47.8 | 0 | 6 | 0 | 0 | 0 | 0 |
| 48.5 | 81 | 0 | 0 | 0 | 0 | 0 |
| 50.7 | 0 | 0 | 114 | 0 | 0 | 0 |
| 54.1 | 0 | 0 | 13 | 0 | 0 | 0 |
| 55.2 | 22 | 0 | 0 | 0 | 0 | 0 |
| 56.0 | 0 | 25 | 0 | 0 | 0 | 0 |
| 57.8 | 0 | 0 | 132 | 0 | 0 | 0 |
| 60.5 | 2 | 0 | 0 | 0 | 0 | 0 |
| 63.0 | 0 | 1 | 0 | 0 | 0 | 0 |
| 63.4 | 104 | 0 | 0 | 0 | 0 | 0 |
| 65.9 | 0 | 0 | 9 | 0 | 0 | 0 |
| 68.9 | 0 | 0 | 1719 | 0 | 0 | 0 |
| 69.3 | 614 | 0 | 0 | 0 | 0 | 0 |
| 70.2 | 0 | 0 | 176 | 0 | 0 | 0 |
| 73.3 | 0 | 2 | 0 | 0 | 0 | 0 |
| 75.0 | 0 | 0 | 24 | 0 | 0 | 0 |
| 75.5 | 1849 | 0 | 0 | 0 | 0 | 0 |
| 79.3 | 6246 | 0 | 0 | 0 | 2 | 0 |
| 80.6 | 2891 | 0 | 0 | 0 | 1 | 0 |
| 83.9 | 0 | 0 | 394 | 0 | 0 | 0 |
| 85.6 | 31 | 0 | 0 | 0 | 0 | 0 |
| 88.6 | 0 | 0 | 72 | 0 | 0 | 0 |
| 91.2 | 0 | 0 | 54 | 0 | 0 | 0 |
| 91.3 | 338 | 0 | 0 | 0 | 0 | 0 |
| 92.8 | 0 | 5 | 0 | 0 | 0 | 0 |
| 95.9 | 0 | 0 | 38 | 0 | 0 | 0 |
| 95.9 | 2 | 0 | 0 | 0 | 0 | 0 |
| 98.3 | 122 | 0 | 0 | 0 | 0 | 0 |
| 101.1 | 0 | 0 | 149 | 0 | 0 | 0 |
| 101.2 | 338 | 0 | 0 | 0 | 0 | 0 |
| 102.4 | 0 | 55 | 0 | 0 | 0 | 0 |
| 104.4 | 0 | 0 | 987 | 0 | 0 | 0 |
| 105.8 | 2318 | 0 | 0 | 0 | 1 | 0 |
| 108.2 | 0 | 0 | 4 | 0 | 0 | 0 |
| 108.5 | 1673 | 0 | 0 | 0 | 0 | 0 |
| 112.7 | 0 | 519 | 0 | 0 | 0 | 0 |
| 113.8 | 0 | 0 | 134 | 0 | 0 | 0 |
| 119.2 | 0 | 1254 | 0 | 0 | 0 | 0 |
| 119.6 | 453 | 0 | 0 | 0 | 0 | 0 |
| 125.3 | 0 | 0 | 72 | 0 | 0 | 0 |
| 127.2 | 0 | 884 | 0 | 0 | 0 | 0 |
| 128.0 | 662 | 0 | 0 | 0 | 0 | 0 |
| 128.8 | 0 | 718 | 0 | 0 | 0 | 0 |
| 130.8 | 104 | 0 | 0 | 0 | 0 | 0 |
| 134.7 | 0 | 0 | 32 | 0 | 0 | 0 |
| 135.8 | 944 | 0 | 0 | 0 | 0 | 0 |
| 140.1 | 0 | 0 | 188 | 0 | 0 | 0 |
| 140.7 | 0 | 134 | 0 | 0 | 0 | 0 |
| 145.2 | 1875 | 0 | 0 | 0 | 0 | 0 |
| 146.9 | 0 | 0 | 293 | 0 | 0 | 0 |
| 148.6 | 0 | 0 | 0 | 0 | 0 | 0 |
| 159.4 | 0 | 47128 | 0 | 0 | 0 | 0 |
| 166.4 | 0 | 5683 | 0 | 0 | 0 | 0 |
| 197.5 | 0 | 0 | 19305 | 0 | -5 | 0 |
| 200.0 | 20868 | 0 | 0 | 0 | 6 | 0 |
| 201.2 | 0 | 0 | 24298 | 0 | -6 | 0 |
| 202.2 | 0 | 18720 | 0 | 0 | 0 | 0 |
| 203.0 | 0 | 0 | 1207 | 0 | 0 | 0 |
| 205.5 | 305 | 0 | 0 | 0 | 0 | 0 |
| 206.4 | 359 | 0 | 0 | 0 | 0 | 0 |
| 208.8 | 1170 | 0 | 0 | 0 | 0 | 0 |
| 211.4 | 0 | 0 | 160 | 0 | 0 | 0 |
| 211.7 | 0 | 0 | 1187 | 0 | 0 | 0 |
| 212.7 | 0 | 1760 | 0 | 0 | 0 | 0 |
| 216.5 | 498 | 0 | 0 | 0 | 0 | 0 |
| 220.9 | 0 | 0 | 150 | 0 | 0 | 0 |
| 225.4 | 98 | 0 | 0 | 0 | 0 | 0 |
| 225.5 | 0 | 597 | 0 | 0 | 0 | 0 |
| 229.4 | 0 | 0 | 53 | 0 | 0 | 0 |
| 232.9 | 15 | 0 | 0 | 0 | 0 | 0 |
| 235.8 | 0 | 0 | 15 | 0 | 0 | 0 |
| 236.6 | 0 | 358 | 0 | 0 | 0 | 0 |
| 238.0 | 1 | 0 | 0 | 0 | 0 | 0 |
| 239.3 | 0 | 0 | 1 | 0 | 0 | 0 |
| 239.7 | 0 | 101 | 0 | 0 | 0 | 0 |
| 244.5 | 0 | 48 | 0 | 0 | 0 | 0 |
| 254.6 | 0 | 0 | 0 | 0 | 0 | 0 |
| 260.8 | 0 | 1593 | 0 | 0 | 0 | 0 |
| 266.7 | 0 | 0 | 509 | 0 | 0 | 0 |
| 267.9 | 0 | 443 | 0 | 0 | 0 | 0 |
| 289.5 | 7 | 0 | 0 | 0 | 0 | 0 |
| 320.0 | 0 | 0 | 535 | 0 | 0 | 0 |
| 338.9 | 39534 | 0 | 0 | 0 | 11 | 0 |
| 406.9 | 0 | 0 | 103610 | 0 | -28 | 0 |
| 417.0 | 0 | 0 | 50425 | 0 | -13 | 0 |
| 421.1 | 4506 | 0 | 0 | 0 | 1 | 0 |
| 430.3 | 0 | 0 | 220 | 0 | 0 | 0 |
| 439.0 | 1467 | 0 | 0 | 0 | 0 | 0 |
| 478.9 | 0 | 0 | 4490 | 0 | -1 | 0 |
| 479.4 | 2296 | 0 | 0 | 0 | 1 | 0 |
| 488.4 | 5 | 0 | 0 | 0 | 0 | 0 |
| 488.7 | 0 | 0 | 32 | 0 | 0 | 0 |
| 489.2 | 31 | 0 | 0 | 0 | 0 | 0 |
| 490.1 | 0 | 0 | 139 | 0 | 0 | 0 |
| 491.4 | 82 | 0 | 0 | 0 | 0 | 0 |
| 493.1 | 0 | 0 | 992 | 0 | 0 | 0 |
| 495.5 | 269 | 0 | 0 | 0 | 0 | 0 |
| 497.8 | 0 | 0 | 19346 | 0 | -5 | 0 |
| 501.4 | 0 | 0 | 85520 | 0 | -23 | 0 |
| 501.7 | 757 | 0 | 0 | 0 | 0 | 0 |
| 506.8 | 0 | 0 | 20857 | 0 | -6 | 0 |
| 510.5 | 3120 | 0 | 0 | 0 | 1 | 0 |
| 517.4 | 0 | 0 | 77018 | 0 | -20 | 0 |
| 527.7 | 218 | 0 | 0 | 0 | 0 | 0 |
| 535.3 | 0 | 0 | 7220 | 0 | -2 | 0 |
| 541.6 | 290 | 0 | 0 | 0 | 0 | 0 |
| 550.7 | 0 | 0 | 4633 | 0 | -1 | 0 |
| 556.9 | 123 | 0 | 0 | 0 | 0 | 0 |
| 565.5 | 0 | 0 | 2105 | 0 | -1 | 0 |
| 571.4 | 25 | 0 | 0 | 0 | 0 | 0 |
| 578.7 | 0 | 0 | 654 | 0 | 0 | 0 |
| 583.5 | 3 | 0 | 0 | 0 | 0 | 0 |
| 588.5 | 0 | 0 | 158 | 0 | 0 | 0 |
| 591.1 | 0 | 0 | 0 | 0 | 0 | 0 |
| ε∞ | 2.570 | 2.510 | 3.572 | 0.000 | 0.000 | 0.000 |

Each line is a damped oscillator, which adds S/(ω₀² − ω² − iγω) to ε∞. A harmonic calculation gives no γ, so for drawing and tabulating the curves it is set to 3 cm⁻¹ plus 2% of ω₀, which is a setting and not a result. The peaks' heights rest on that, and their areas don't. With the complex index N = √ε, the reflectivity at normal incidence is |(N − 1)/(N + 1)|² and the absorption coefficient is 4πω Im N, with ω in cm⁻¹. Where a line is strong enough for its longitudinal frequency to lie well above it compared with the damping, the real part of the permittivity along its polarisation is negative over much of the range between the two, so light of that polarisation is strongly reflected there (a reststrahlen band), with a peak reflectivity that depends on the assumed damping.

| cm⁻¹ | ε xx (real, imaginary) | ε yy (real, imaginary) | ε zz (real, imaginary) | Reflectivity along x, y, z (%) | Mean absorption (cm⁻¹) |
| --- | --- | --- | --- | --- | --- |
| 8 | 6.24, 0.02 | 5.39, 0.01 | 7.29, 0.01 | 18.3 15.8 21.1 | 0.348 |
| 16 | 6.36, 0.06 | 5.42, 0.02 | 7.34, 0.05 | 18.7 15.9 21.2 | 1.70 |
| 24 | 6.40, 0.09 | 5.44, 0.03 | 7.41, 0.08 | 18.8 16.0 21.4 | 3.71 |
| 32 | 6.70, 0.13 | 5.48, 0.03 | 7.55, 0.14 | 19.6 16.1 21.8 | 7.87 |
| 40 | 7.03, 0.17 | 5.56, 0.04 | 7.60, 0.10 | 20.5 16.4 21.9 | 9.52 |
| 48 | 7.62, 0.62 | 5.66, 0.08 | 8.08, 0.33 | 22.0 16.7 23.0 | 37.7 |
| 56 | 8.37, 0.53 | 5.75, 0.16 | 8.20, 0.63 | 23.7 16.9 23.4 | 55.2 |
| 64 | 10.30, 1.44 | 5.87, 0.07 | 9.29, 1.17 | 27.8 17.3 25.8 | 116 |
| 72 | 13.57, 4.63 | 6.08, 0.09 | 4.31, 2.32 | 34.5 17.9 15.7 | 355 |
| 80 | -0.25, 24.30 | 6.32, 0.11 | 6.45, 0.60 | 57.0 18.6 19.0 | 1221 |
| 88 | -1.50, 2.49 | 6.64, 0.14 | 6.32, 0.64 | 39.9 19.4 18.7 | 605 |
| 96 | 2.21, 1.44 | 7.08, 0.21 | 6.96, 0.47 | 7.8 20.6 20.3 | 237 |
| 104 | 4.67, 4.35 | 7.67, 0.41 | 6.80, 2.08 | 22.2 22.1 21.2 | 607 |
| 112 | -0.29, 2.04 | 8.60, 1.38 | 6.38, 0.46 | 23.9 24.5 18.8 | 662 |
| 120 | 1.77, 1.29 | 7.99, 2.49 | 6.75, 0.21 | 6.2 24.2 19.7 | 469 |
| 128 | 2.63, 1.50 | 8.40, 2.80 | 7.07, 0.21 | 9.0 25.3 20.6 | 516 |
| 136 | 2.64, 1.73 | 9.85, 1.27 | 7.48, 0.28 | 9.9 27.0 21.6 | 433 |
| 144 | 3.12, 2.19 | 13.45, 2.19 | 7.70, 0.42 | 12.7 33.1 22.2 | 580 |
| 152 | 2.18, 0.55 | 22.05, 7.61 | 7.87, 0.31 | 4.4 43.7 22.5 | 661 |
| 160 | 3.07, 0.28 | -3.80, 46.79 | 8.50, 0.31 | 7.6 67.5 24.0 | 3465 |
| 168 | 3.74, 0.28 | -12.89, 9.86 | 9.31, 0.44 | 10.2 73.9 25.7 | 2787 |
| 176 | 4.51, 0.40 | -5.32, 2.38 | 10.56, 0.75 | 13.1 74.3 28.1 | 1894 |
| 184 | 5.72, 0.77 | -1.20, 1.42 | 12.90, 1.65 | 17.1 42.7 32.1 | 1252 |
| 192 | 8.33, 2.54 | 2.20, 1.97 | 18.44, 6.39 | 24.9 10.4 40.4 | 1434 |
| 200 | 2.89, 15.19 | 5.12, 10.02 | 5.02, 25.37 | 46.2 36.3 54.7 | 6272 |
| 208 | -2.63, 3.54 | -5.54, 4.17 | -5.08, 5.72 | 48.3 65.2 58.4 | 6009 |
| 216 | -0.70, 1.24 | -3.43, 1.64 | -0.92, 1.88 | 33.8 69.6 33.7 | 3763 |
| 224 | 0.39, 0.52 | -1.71, 0.90 | 1.34, 0.84 | 6.7 63.0 3.3 | 1926 |
| 232 | 1.08, 0.28 | -0.96, 0.52 | 2.59, 0.49 | 0.5 60.7 5.8 | 1259 |
| 240 | 1.55, 0.18 | -0.46, 0.44 | 3.39, 0.32 | 1.3 47.0 8.9 | 908 |
| 248 | 1.89, 0.14 | 0.07, 0.28 | 3.96, 0.25 | 2.5 20.3 11.0 | 462 |
| 256 | 2.16, 0.12 | 0.62, 0.47 | 4.42, 0.22 | 3.6 3.1 12.7 | 405 |
| 264 | 2.39, 0.11 | 0.20, 0.67 | 4.80, 0.33 | 4.6 11.7 14.0 | 674 |
| 272 | 2.61, 0.11 | 0.35, 0.27 | 4.89, 0.24 | 5.6 6.9 14.3 | 348 |
| 280 | 2.83, 0.12 | 0.65, 0.12 | 5.21, 0.17 | 6.5 1.3 15.3 | 174 |
| 288 | 3.07, 0.15 | 0.87, 0.08 | 5.49, 0.16 | 7.5 0.2 16.2 | 144 |
| 296 | 3.35, 0.18 | 1.03, 0.06 | 5.76, 0.16 | 8.7 0.0 17.0 | 143 |
| 304 | 3.71, 0.26 | 1.16, 0.05 | 6.03, 0.18 | 10.1 0.1 17.8 | 161 |
| 312 | 4.23, 0.41 | 1.27, 0.04 | 6.33, 0.22 | 12.1 0.4 18.6 | 212 |
| 320 | 5.08, 0.77 | 1.36, 0.04 | 6.53, 0.37 | 15.2 0.6 19.2 | 348 |
| 328 | 6.70, 2.03 | 1.45, 0.03 | 6.76, 0.27 | 20.9 0.8 19.8 | 623 |
| 336 | 7.47, 8.92 | 1.52, 0.03 | 7.15, 0.27 | 34.3 1.1 20.8 | 2118 |
| 344 | -3.64, 5.68 | 1.58, 0.03 | 7.57, 0.32 | 51.3 1.3 21.8 | 3383 |
| 352 | -1.54, 1.47 | 1.64, 0.02 | 8.07, 0.39 | 48.5 1.5 23.0 | 2113 |
| 360 | -0.22, 0.63 | 1.69, 0.02 | 8.70, 0.50 | 27.8 1.7 24.4 | 1146 |
| 368 | 0.49, 0.35 | 1.74, 0.02 | 9.51, 0.69 | 4.0 1.9 26.1 | 548 |
| 376 | 0.94, 0.23 | 1.78, 0.02 | 10.65, 1.02 | 0.4 2.1 28.3 | 441 |
| 384 | 1.26, 0.17 | 1.82, 0.02 | 12.38, 1.69 | 0.5 2.2 31.4 | 520 |
| 392 | 1.51, 0.15 | 1.85, 0.01 | 15.31, 3.47 | 1.1 2.3 35.9 | 831 |
| 400 | 1.74, 0.16 | 1.89, 0.01 | 20.05, 10.34 | 2.0 2.5 43.7 | 1984 |
| 408 | 1.98, 0.23 | 1.92, 0.01 | 6.02, 25.08 | 3.0 2.6 54.1 | 5520 |
| 416 | 2.23, 0.60 | 1.94, 0.01 | -2.27, 16.68 | 4.7 2.7 53.5 | 5740 |
| 424 | 1.51, 0.83 | 1.97, 0.01 | -5.63, 6.64 | 3.4 2.8 59.3 | 5344 |
| 432 | 1.63, 0.37 | 1.99, 0.01 | -1.80, 2.70 | 1.9 2.9 42.8 | 3140 |
| 440 | 1.64, 0.40 | 2.02, 0.01 | 0.69, 1.58 | 2.1 3.0 10.7 | 1617 |
| 448 | 1.70, 0.18 | 2.04, 0.01 | 2.44, 1.19 | 1.9 3.1 7.3 | 827 |
| 456 | 1.87, 0.12 | 2.06, 0.01 | 3.89, 1.10 | 2.4 3.2 11.7 | 615 |
| 464 | 2.01, 0.12 | 2.08, 0.01 | 5.32, 1.25 | 3.0 3.3 16.4 | 610 |
| 472 | 2.16, 0.23 | 2.09, 0.01 | 6.95, 1.79 | 3.7 3.3 21.2 | 823 |
| 480 | 2.02, 0.45 | 2.11, 0.01 | 8.47, 2.99 | 3.5 3.4 25.6 | 1339 |
| 488 | 1.97, 0.25 | 2.12, 0.01 | 11.22, 4.89 | 3.0 3.5 31.8 | 1645 |
| 496 | 2.09, 0.27 | 2.14, 0.01 | 13.27, 12.83 | 3.5 3.5 41.9 | 3546 |
| 504 | 2.11, 0.40 | 2.15, 0.01 | 1.40, 17.99 | 3.8 3.6 50.7 | 6387 |
| 512 | 1.83, 0.52 | 2.16, 0.01 | -0.91, 13.06 | 3.0 3.6 48.1 | 6086 |
| 520 | 1.78, 0.21 | 2.18, 0.00 | -7.52, 12.23 | 2.2 3.7 61.2 | 7377 |
| 528 | 1.88, 0.13 | 2.19, 0.00 | -6.77, 4.91 | 2.5 3.7 68.0 | 6189 |
| 536 | 1.95, 0.09 | 2.20, 0.00 | -4.71, 3.13 | 2.7 3.8 65.8 | 5186 |
| 544 | 1.98, 0.08 | 2.21, 0.00 | -3.34, 1.90 | 2.9 3.8 65.7 | 4382 |
| 552 | 2.02, 0.05 | 2.22, 0.00 | -2.48, 1.56 | 3.0 3.9 61.1 | 3850 |
| 560 | 2.05, 0.04 | 2.23, 0.00 | -1.76, 1.02 | 3.1 3.9 60.8 | 3271 |
| 568 | 2.08, 0.03 | 2.24, 0.00 | -1.24, 0.81 | 3.3 3.9 56.4 | 2801 |
| 576 | 2.11, 0.02 | 2.24, 0.00 | -0.74, 0.56 | 3.4 4.0 51.9 | 2223 |
| 584 | 2.13, 0.02 | 2.25, 0.00 | -0.34, 0.41 | 3.5 4.0 42.4 | 1637 |
| 592 | 2.15, 0.01 | 2.26, 0.00 | 0.01, 0.30 | 3.6 4.0 24.2 | 961 |
| 600 | 2.17, 0.01 | 2.27, 0.00 | 0.32, 0.24 | 3.7 4.1 7.7 | 507 |
| 608 | 2.19, 0.01 | 2.27, 0.00 | 0.58, 0.19 | 3.8 4.1 2.2 | 331 |
| 616 | 2.21, 0.01 | 2.28, 0.00 | 0.79, 0.16 | 3.8 4.1 0.5 | 245 |
| 624 | 2.22, 0.01 | 2.29, 0.00 | 0.98, 0.14 | 3.9 4.2 0.1 | 195 |
| 632 | 2.24, 0.01 | 2.29, 0.00 | 1.15, 0.12 | 3.9 4.2 0.2 | 161 |
| 640 | 2.25, 0.01 | 2.30, 0.00 | 1.29, 0.11 | 4.0 4.2 0.5 | 136 |
| 648 | 2.26, 0.01 | 2.30, 0.00 | 1.42, 0.10 | 4.0 4.2 0.8 | 118 |
| 656 | 2.27, 0.01 | 2.31, 0.00 | 1.53, 0.09 | 4.1 4.3 1.2 | 104 |
| 664 | 2.28, 0.01 | 2.31, 0.00 | 1.64, 0.08 | 4.1 4.3 1.5 | 92.3 |
| 672 | 2.29, 0.01 | 2.32, 0.00 | 1.73, 0.07 | 4.2 4.3 1.9 | 82.9 |
| 680 | 2.30, 0.01 | 2.32, 0.00 | 1.82, 0.06 | 4.2 4.3 2.2 | 75.1 |
| 688 | 2.31, 0.00 | 2.33, 0.00 | 1.90, 0.06 | 4.2 4.3 2.5 | 68.5 |

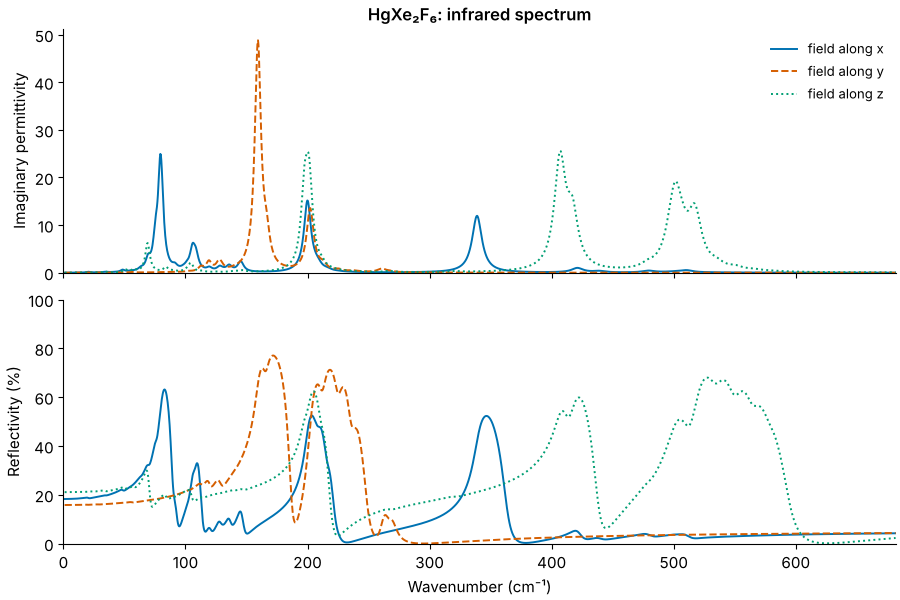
The imaginary permittivity (top) and the reflectivity at normal incidence (bottom) of polymorph S1 of HgXe2F6, for light polarised along each Cartesian axis. Each line has an assumed width of 3 cm⁻¹ plus 2% of its frequency.

Without damping, the widest bands of negative permittivity are 339–363 cm⁻¹ along x; 167–187 cm⁻¹ along y; 518–534 cm⁻¹ along z. Even a weak mode's narrow break ends a band here.

## Error bars

The whole strength is 1950 ± 1 km/mol per formula unit. Worked out again, it changes by 0.8 with the Born charges raised by the program's estimate of their error.

The error bars are numerical, and rounded up. They leave out the functional's own error, which is usually the larger, and all effects of temperature.

## Limits

Widths are assumed. Overtones, combinations, free carriers and the shifts that a powder's grains cause are left out.

Further known sources of error: a numerical error that none of the above covers.
